# X-ray absorption at the K edges: Fr3Pd5, polymorph S53

Fr3Pd5 is treated as an alloy, with no charges.

At a K edge an X-ray lifts a 1s electron into the empty states that have p character at the same atom. The edge's place follows the atom's charge, and its shape the neighbours' arrangement, so it is a fingerprint of the site that needs no long-range order. An electron-loss spectrum at small angles has the same shape.

The hole pulls those states down, so it is put in. For each absorbing site a supercell is converged in r²SCAN at a cutoff of 450 eV, with the atoms held and one electron taken from that atom's 1s shell. With that density held, many more bands are found on a mesh at least as fine, and VASP sums the dipole transitions into the imaginary permittivity ε₂. It prints that multiplied by the factor CH_AMPLIFICATION, and the cross-section is σ = ωε₂V/c, with V the supercell's volume.

A transition's energy is the cost of making the hole, plus the empty level's own energy, which in a metal is counted from the Fermi level. That holds a constant of the absorber's PAW file, so only differences between crystals have meaning. The absorbing atom can have a fuller PAW file than the others, with its hole or without, so one supercell's energy and count of electrons can differ from one absorbing element to the next. The holes are made on sites that are picked to differ in the ground state's core levels and in neighbours, and each stands for the sites that are most like it in both. Quadrupole transitions, spin–orbit coupling, vibrations, multiplets and the hole's lifetime are left out.

Polymorph S53, in its structure S27, has the space group P1 and 16 atoms in its cell. Taken as metals: Fr3Pd5, Fr2Pd3, Pd.

For reference, Fr2Pd3 and Pd are relaxed in the same way and put through the same calculation. They made up the lowest mixture of competing phases at 0 K in the learned potential of the structure search. DFT may favour another mixture, so a sample that split could hold other phases, with other spectra.

## Fr3Pd5, polymorph S53, ordering S27

Within 0.02 Å its space group is P1, and its cell of 16 atoms has these vectors in Å, which fix x, y and z: a₁ = (5.2212, 0.0090, 0.0008); a₂ = (-0.0354, 9.5380, -0.0234); a₃ = (-1.5000, -0.9513, 11.3972). Each atom's number in VASP's tables for this cell (a supercell has its own), its site and its fractional coordinates are:

```
  1 Pd1   0.44167 0.50942 0.32185
  2 Pd2   0.84531 0.49636 0.92047
  3 Pd3   0.24465 0.47904 0.52075
  4 Pd4   0.04870 0.51156 0.72273
  5 Pd5   0.64872 0.50266 0.12304
  6 Pd6   0.14719 0.44944 0.11910
  7 Pd7   0.54718 0.43906 0.71786
  8 Pd8   0.74393 0.47081 0.51998
  9 Pd9   0.93998 0.44208 0.31698
 10 Pd10  0.34437 0.45785 0.91789
 11 Fr1   0.94058 0.76826 0.39291
 12 Fr2   0.71179 0.18177 0.00860
 13 Fr3   0.42288 0.18217 0.34657
 14 Fr4   0.55515 0.76697 0.71977
 15 Fr5   0.04294 0.18395 0.67607
 16 Fr6   0.22621 0.77100 0.05508
```

| Site | Atoms in the cell | Neighbours (within 1.2 times either atom's nearest, as they are or scaled by covalent radii, with no atom but hydrogen between; a cation among anions lists only those) |
| --- | --- | --- |
| Pd1 | 1 | 6 Pd at 2.64–2.69 Å; 1 Fr at 3.16 Å; 2 Fr at 3.55–3.72 Å |
| Pd2 | 1 | 6 Pd at 2.64–2.68 Å; 2 Fr at 3.35–3.42 Å; 1 Fr at 3.80 Å |
| Pd3 | 1 | 6 Pd at 2.61–2.67 Å; 4 Fr at 3.52–3.68 Å |
| Pd4 | 1 | 6 Pd at 2.65–2.70 Å; 1 Fr at 3.13 Å; 2 Fr at 3.55–3.60 Å |
| Pd5 | 1 | 6 Pd at 2.64–2.68 Å; 2 Fr at 3.26–3.46 Å |
| Pd6 | 1 | 6 Pd at 2.64–2.68 Å; 2 Fr at 3.25–3.46 Å |
| Pd7 | 1 | 6 Pd at 2.65–2.70 Å; 1 Fr at 3.13 Å; 2 Fr at 3.54–3.61 Å |
| Pd8 | 1 | 6 Pd at 2.61–2.67 Å; 4 Fr at 3.51–3.71 Å |
| Pd9 | 1 | 6 Pd at 2.64–2.69 Å; 1 Fr at 3.16 Å; 2 Fr at 3.54–3.73 Å |
| Pd10 | 1 | 6 Pd at 2.64–2.68 Å; 2 Fr at 3.36–3.42 Å; 1 Fr at 3.83 Å |
| Fr1 | 1 | 1 Pd at 3.16 Å; 4 Pd at 3.51–3.72 Å; 7 Fr at 4.35–5.03 Å |
| Fr2 | 1 | 4 Pd at 3.26–3.46 Å; 2 Fr at 4.36–4.41 Å; 5 Fr at 4.77–5.02 Å |
| Fr3 | 1 | 1 Pd at 3.16 Å; 4 Pd at 3.53–3.73 Å; 7 Fr at 4.36–5.02 Å |
| Fr4 | 1 | 1 Pd at 3.13 Å; 5 Pd at 3.55–3.80 Å; 7 Fr at 4.43–4.95 Å |
| Fr5 | 1 | 1 Pd at 3.13 Å; 5 Pd at 3.54–3.83 Å; 7 Fr at 4.41–4.90 Å |
| Fr6 | 1 | 4 Pd at 3.25–3.46 Å; 7 Fr at 4.35–5.03 Å |

Its holes are made in a supercell of 32 atoms, in which a hole's images lie at least 10.4 Å away. It has no gap, so the electron stays in the cell, at the Fermi level.

A hole in Pd6's 1s shell, on a 4×4×3 mesh. The settings with the hole are below, and then the last cycles without it and with it.

```
ENCUT = 450
LREAL = Auto
NBANDS = 173
ISMEAR = 0
SIGMA = 0.1
NELECT = 317.0
METAGGA = R2SCAN
ICORELEVEL = 2
CLNT = 1
CLN = 1
CLL = 0
CLZ = 1

       N       E                     dE             d eps       ncg     rms          rms(c)
DAV:  21    -0.120698267627E+04   -0.33460E-04   -0.99797E-05  5865   0.794E-02    0.492E-02
DAV:  22    -0.120698267950E+04   -0.32290E-05   -0.99297E-05  7179   0.472E-02
   1 F= -.12069827E+04 E0= -.12069427E+04  d E =-.799419E-01
the core state eigenenergies are
   1-  1s -24263.5962  2s  -3561.3448  2p  -3198.2478  3s   -648.2219  3p   -527.6108
       3d   -335.9582

       N       E                     dE             d eps       ncg     rms          rms(c)
DAV:  12    -0.115909844765E+04   -0.12691E-03   -0.29481E-03 16494   0.246E-01    0.215E-01
DAV:  13    -0.115909842301E+04    0.24642E-04   -0.26012E-04  9312   0.107E-01
   1 F= -.11590984E+04 E0= -.11590633E+04  d E =-.702310E-01
```

The transitions use 840 bands on a 5×4×4 mesh, and are amplified 2e+07 times. These are VASP's rows round the strongest, with the energy in eV on its own scale and ε₂ along xx, yy and zz, cut of the off-diagonal columns, which aren't used:

```
  24180.745418859737      0.105005369187      0.118423785250      0.223984520383
  24180.770850529701      0.106505030132      0.123462672215      0.236172379504
  24180.796282199666      0.110985609838      0.132622669406      0.254041168259
  24180.821713869631      0.119417676228      0.140819406949      0.273251226561
  24180.847145539596      0.128682614741      0.144044788174      0.292671466370
  24180.872577209560      0.135525024021      0.142628235981      0.308150084245
  24180.898008879525      0.137452176952      0.138826614264      0.310048611582
  24180.923440549490      0.134887793497      0.131800531481      0.288911136178
  24180.948872219455      0.130642393656      0.122605697553      0.248185061251
  24180.974303889419      0.125372669456      0.118363638360      0.208515364597
  24180.999735559384      0.120288605849      0.121613606929      0.189500476370
  24181.025167229349      0.118638308790      0.125638982608      0.188566248837
  24181.050598899314      0.120964233370      0.123403169892      0.186373077744
```

In the strongest row the mean of xx, yy and zz is 0.195, so before any further broadening σ = 24180.9 eV × (0.195/2e+07) × 1135 Å³/(ħc = 1973.3 eV Å) = 0.0136 Mb, as 1 Å² is 100 Mb. The table's scale differs from the bands' by a constant, and on theirs that row is at 19.16 eV.

With the PAW file's arbitrary constant, the hole changes the energy by (-1159.063) − (-1206.943) = 47.879 eV, and the lowest empty level is at 4.023 eV, with the Fermi level at 3.996. So on the scale with that constant, which isn't the photon's energy, the transitions begin at 47.906 eV. This site stands for Pd2, Pd3, Pd5, Pd6, Pd8, Pd10.

A hole in Pd7's 1s shell, on a 4×4×3 mesh. The settings with the hole are below, and then the last cycles without it and with it.

```
ENCUT = 450
LREAL = Auto
NBANDS = 173
ISMEAR = 0
SIGMA = 0.1
NELECT = 317.0
METAGGA = R2SCAN
ICORELEVEL = 2
CLNT = 1
CLN = 1
CLL = 0
CLZ = 1

       N       E                     dE             d eps       ncg     rms          rms(c)
DAV:  21    -0.120698363316E+04    0.36717E-04   -0.33270E-04 11463   0.927E-02    0.810E-02
DAV:  22    -0.120698362798E+04    0.51806E-05   -0.10806E-04  6090   0.992E-02
   1 F= -.12069836E+04 E0= -.12069436E+04  d E =-.799666E-01
the core state eigenenergies are
   1-  1s -24263.6253  2s  -3561.3707  2p  -3198.2739  3s   -648.2479  3p   -527.6367
       3d   -335.9840

       N       E                     dE             d eps       ncg     rms          rms(c)
DAV:  12    -0.115905292710E+04   -0.10788E-03   -0.26397E-03 15351   0.206E-01    0.223E-01
DAV:  13    -0.115905291508E+04    0.12022E-04   -0.17779E-04  8655   0.772E-02
   1 F= -.11590529E+04 E0= -.11590169E+04  d E =-.720433E-01
```

The transitions use 840 bands on a 5×4×4 mesh, and are amplified 2e+07 times. These are VASP's rows round the strongest, with the energy in eV on its own scale and ε₂ along xx, yy and zz, cut of the off-diagonal columns, which aren't used:

```
  24180.195206483138      0.284840207823      0.172085098192      0.122760964278
  24180.220639312753      0.287768150201      0.167425612978      0.123471035921
  24180.246072142370      0.293591376089      0.161045688603      0.123248865170
  24180.271504971985      0.303792384402      0.163458869259      0.120462732654
  24180.296937801599      0.325111740389      0.174832460598      0.117696512505
  24180.322370631216      0.355653209511      0.184890922024      0.116326263631
  24180.347803460831      0.369183330662      0.186803315924      0.112788079750
  24180.373236290448      0.344617525959      0.185137798144      0.106215111396
  24180.398669120063      0.307417315900      0.186169639507      0.103136636218
  24180.424101949677      0.286519727472      0.180483349745      0.103689145635
  24180.449534779294      0.275926180490      0.161245612396      0.102933004271
  24180.474967608909      0.268470208819      0.150261066407      0.105331592026
  24180.500400438523      0.261224212214      0.163301991930      0.112298184418
```

In the strongest row the mean of xx, yy and zz is 0.223, so before any further broadening σ = 24180.3 eV × (0.223/2e+07) × 1135 Å³/(ħc = 1973.3 eV Å) = 0.0155 Mb, as 1 Å² is 100 Mb. The table's scale differs from the bands' by a constant, and on theirs that row is at 18.61 eV.

With the PAW file's arbitrary constant, the hole changes the energy by (-1159.017) − (-1206.944) = 47.927 eV, and the lowest empty level is at 4.025 eV, with the Fermi level at 3.999. So on the scale with that constant, which isn't the photon's energy, the transitions begin at 47.953 eV. This site stands for Pd1, Pd4, Pd7, Pd9.

## Fr2Pd3, a competing phase

Within 0.02 Å its space group is C2/m, and its cell of 5 atoms has these vectors in Å, which fix x, y and z: a₁ = (0.0000, -4.5641, 0.0000); a₂ = (-3.9525, 2.2820, -0.0267); a₃ = (-1.3300, 2.2820, -9.7118). Each atom's number in VASP's tables for this cell (a supercell has its own), its site and its fractional coordinates are:

```
  1 Pd1   0.15531 0.34644 0.96419
  2 Pd2   0.50020 0.00055 0.99984
  3 Pd1   0.84527 0.65453 0.03602
  4 Fr1   0.25935 0.23274 0.28596
  5 Fr1   0.73952 0.76506 0.71398
```

| Site | Atoms in the cell | Neighbours (within 1.2 times either atom's nearest, as they are or scaled by covalent radii, with no atom but hydrogen between; a cation among anions lists only those) |
| --- | --- | --- |
| Pd1 | 2 | 6 Pd at 2.66–2.73 Å; 1 Fr at 3.12 Å; 3 Fr at 3.58–3.59 Å |
| Pd2 | 1 | 6 Pd at 2.66 Å; 6 Fr at 3.82–3.83 Å |
| Fr1 | 2 | 1 Pd at 3.12 Å; 6 Pd at 3.58–3.83 Å; 6 Fr at 4.56 Å |

Its holes are made in a supercell of 35 atoms, in which a hole's images lie at least 11.9 Å away. It has no gap, so the electron stays in the cell, at the Fermi level.

A hole in Pd1's 1s shell, on a 3×3×3 mesh. The settings with the hole are below, and then the last cycles without it and with it.

```
ENCUT = 450
LREAL = Auto
NBANDS = 188
ISMEAR = 0
SIGMA = 0.1
NELECT = 345.0
METAGGA = R2SCAN
ICORELEVEL = 2
CLNT = 1
CLN = 1
CLL = 0
CLZ = 1

       N       E                     dE             d eps       ncg     rms          rms(c)
DAV:  20    -0.135556203533E+04   -0.53955E-04   -0.10853E-03  8262   0.116E-01    0.949E-02
DAV:  21    -0.135556201809E+04    0.17243E-04   -0.13436E-04  4185   0.145E-01
   1 F= -.13555620E+04 E0= -.13555043E+04  d E =-.115381E+00
the core state eigenenergies are
   1-  1s -24263.3612  2s  -3561.1004  2p  -3198.0040  3s   -647.9770  3p   -527.3658
       3d   -335.7128

       N       E                     dE             d eps       ncg     rms          rms(c)
DAV:  13    -0.130759457010E+04   -0.38630E-04   -0.75618E-05  3654   0.317E-02    0.182E-01
DAV:  14    -0.130759456656E+04    0.35404E-05   -0.12963E-04  4077   0.575E-02
   1 F= -.13075946E+04 E0= -.13075398E+04  d E =-.109613E+00
```

The transitions use 900 bands on a 4×4×4 mesh, and are amplified 2e+07 times. These are VASP's rows round the strongest, with the energy in eV on its own scale and ε₂ along xx, yy and zz, cut of the off-diagonal columns, which aren't used:

```
  24181.222926227547      0.284280509655      0.272796827774      0.151836847129
  24181.248352793784      0.245019000811      0.262549814676      0.132513527188
  24181.273779360024      0.234523390456      0.259798906533      0.121593302412
  24181.299205926265      0.265197749740      0.271269793464      0.134834682695
  24181.324632492502      0.327287832775      0.308692085793      0.163468057616
  24181.350059058743      0.380980689996      0.366442556806      0.185227706236
  24181.375485624980      0.389733408664      0.407991436751      0.196113375125
  24181.400912191220      0.365223368538      0.399646258457      0.204605379921
  24181.426338757457      0.333483040710      0.349261091544      0.206182669879
  24181.451765323698      0.290372939806      0.283018840679      0.186874953413
  24181.477191889939      0.234476791242      0.222967597908      0.150837891038
  24181.502618456176      0.192069166594      0.186679209333      0.125752864063
  24181.528045022416      0.180267755994      0.173915182799      0.125635545838
```

In the strongest row the mean of xx, yy and zz is 0.331, so before any further broadening σ = 24181.4 eV × (0.331/2e+07) × 1225 Å³/(ħc = 1973.3 eV Å) = 0.0249 Mb, as 1 Å² is 100 Mb. The table's scale differs from the bands' by a constant, and on theirs that row is at 19.64 eV.

With the PAW file's arbitrary constant, the hole changes the energy by (-1307.540) − (-1355.504) = 47.965 eV, and the lowest empty level is at 4.282 eV, with the Fermi level at 4.228. So on the scale with that constant, which isn't the photon's energy, the transitions begin at 48.019 eV. This site stands for Pd1.

A hole in Pd2's 1s shell, on a 3×3×3 mesh. The settings with the hole are below, and then the last cycles without it and with it.

```
ENCUT = 450
LREAL = Auto
NBANDS = 188
ISMEAR = 0
SIGMA = 0.1
NELECT = 345.0
METAGGA = R2SCAN
ICORELEVEL = 2
CLNT = 1
CLN = 1
CLL = 0
CLZ = 1

       N       E                     dE             d eps       ncg     rms          rms(c)
DAV:  20    -0.135555789609E+04    0.36876E-04   -0.27627E-04  6318   0.865E-02    0.615E-02
DAV:  21    -0.135555788511E+04    0.10973E-04   -0.64667E-05  3555   0.529E-02
   1 F= -.13555579E+04 E0= -.13555003E+04  d E =-.115256E+00
the core state eigenenergies are
   1-  1s -24263.3967  2s  -3561.1493  2p  -3198.0523  3s   -648.0225  3p   -527.4114
       3d   -335.7595

       N       E                     dE             d eps       ncg     rms          rms(c)
DAV:  12    -0.130763613669E+04   -0.80658E-04   -0.16065E-03  9054   0.263E-01    0.290E-01
DAV:  13    -0.130763616774E+04   -0.31050E-04   -0.28213E-04  5715   0.518E-02
   1 F= -.13076362E+04 E0= -.13075771E+04  d E =-.118057E+00
```

The transitions use 900 bands on a 4×4×4 mesh, and are amplified 2e+07 times. These are VASP's rows round the strongest, with the energy in eV on its own scale and ε₂ along xx, yy and zz, cut of the off-diagonal columns, which aren't used:

```
  24178.476870894698      0.147278862592      0.175242995772      0.066433055581
  24178.502296398186      0.153674434858      0.160419239163      0.074574813126
  24178.527721901675      0.162700469061      0.160989111611      0.094339355523
  24178.553147405164      0.185041842378      0.194036933484      0.124062307819
  24178.578572908653      0.241566699798      0.272793695236      0.151486047284
  24178.603998412142      0.332640472210      0.380849101141      0.172567957712
  24178.629423915630      0.410646841399      0.444927078291      0.185854743920
  24178.654849419119      0.415512520813      0.407398450291      0.178894743881
  24178.680274922608      0.360015625981      0.321260261078      0.147335872355
  24178.705700426097      0.308881939982      0.271251050278      0.111444228518
  24178.731125929586      0.281706264610      0.259441878052      0.103486984812
  24178.756551433074      0.254711263752      0.242110139099      0.140631270663
  24178.781976936563      0.217045339297      0.204449642880      0.210050612691
```

In the strongest row the mean of xx, yy and zz is 0.347, so before any further broadening σ = 24178.6 eV × (0.347/2e+07) × 1225 Å³/(ħc = 1973.3 eV Å) = 0.0261 Mb, as 1 Å² is 100 Mb. The table's scale differs from the bands' by a constant, and on theirs that row is at 16.89 eV.

With the PAW file's arbitrary constant, the hole changes the energy by (-1307.577) − (-1355.500) = 47.923 eV, and the lowest empty level is at 4.267 eV, with the Fermi level at 4.217. So on the scale with that constant, which isn't the photon's energy, the transitions begin at 47.973 eV. This site stands for Pd2.

## Pd, a competing phase

Within 0.02 Å its space group is Fm-3m, and its cell of 1 atom has these vectors in Å, which fix x, y and z: a₁ = (0.0000, 1.9453, 1.9453); a₂ = (1.9453, 0.0000, 1.9453); a₃ = (1.9453, 1.9453, 0.0000). Each atom's number in VASP's tables for this cell (a supercell has its own), its site and its fractional coordinates are:

```
  1 Pd1   0.00000 0.00000 0.00000
```

| Site | Atoms in the cell | Neighbours (within 1.2 times either atom's nearest, as they are or scaled by covalent radii, with no atom but hydrogen between; a cation among anions lists only those) |
| --- | --- | --- |
| Pd1 | 1 | 12 Pd at 2.75 Å |

Its holes are made in a supercell of 27 atoms, in which a hole's images lie at least 8.3 Å away. It has no gap, so the electron stays in the cell, at the Fermi level.

A hole in Pd1's 1s shell, on a 6×5×5 mesh. The settings with the hole are below, and then the last cycles without it and with it.

```
ENCUT = 450
LREAL = Auto
NBANDS = 152
ISMEAR = 0
SIGMA = 0.1
NELECT = 279.0
METAGGA = R2SCAN
ICORELEVEL = 2
CLNT = 1
CLN = 1
CLL = 0
CLZ = 1

       N       E                     dE             d eps       ncg     rms          rms(c)
DAV:  11    -0.618188196822E+03    0.16787E-03   -0.67944E-04 34920   0.173E-01    0.500E-02
DAV:  12    -0.618188212089E+03   -0.15268E-04   -0.11165E-04 16500   0.510E-02
   1 F= -.61818821E+03 E0= -.61804028E+03  d E =-.295871E+00
the core state eigenenergies are
   1-  1s -24258.1345  2s  -3555.9032  2p  -3192.8039  3s   -642.7978  3p   -522.1867
       3d   -330.5337

       N       E                     dE             d eps       ncg     rms          rms(c)
DAV:  14    -0.570531468893E+03   -0.25336E-04   -0.28617E-04 29705   0.629E-02    0.550E-02
DAV:  15    -0.570531474129E+03   -0.52356E-05   -0.14086E-05 12865   0.226E-02
   1 F= -.57053147E+03 E0= -.57039773E+03  d E =-.267490E+00
```

The transitions use 420 bands on a 7×6×6 mesh, and are amplified 2e+07 times. These are VASP's rows round the strongest, with the energy in eV on its own scale and ε₂ along xx, yy and zz, cut of the off-diagonal columns, which aren't used:

```
  24185.347996514374      0.625069952174      0.625069952174      0.625069952174
  24185.373436133825      0.633199945362      0.633199945362      0.633199945362
  24185.398875753275      0.625012693410      0.625012693410      0.625012693410
  24185.424315372726      0.628643680131      0.628643680131      0.628643680131
  24185.449754992176      0.648158860598      0.648158860598      0.648158860598
  24185.475194611627      0.665184175263      0.665184175263      0.665184175263
  24185.500634231081      0.672010849503      0.672010849503      0.672010849503
  24185.526073850531      0.663717718594      0.663717718594      0.663717718594
  24185.551513469982      0.635259337506      0.635259337506      0.635259337506
  24185.576953089432      0.609394924149      0.609394924149      0.609394924149
  24185.602392708883      0.620637139832      0.620637139832      0.620637139832
  24185.627832328333      0.653917496334      0.653917496334      0.653917496334
  24185.653271947787      0.661895169617      0.661895169617      0.661895169617
```

In the strongest row the mean of xx, yy and zz is 0.672, so before any further broadening σ = 24185.5 eV × (0.672/2e+07) × 398 Å³/(ħc = 1973.3 eV Å) = 0.0164 Mb, as 1 Å² is 100 Mb. The table's scale differs from the bands' by a constant, and on theirs that row is at 23.77 eV.

With the PAW file's arbitrary constant, the hole changes the energy by (-570.398) − (-618.040) = 47.643 eV, and the lowest empty level is at 9.567 eV, with the Fermi level at 9.564. So on the scale with that constant, which isn't the photon's energy, the transitions begin at 47.646 eV. This site stands for Pd1.

## The spectra

Each is the mean over directions and sites, broadened by a Gaussian of 0.7 eV and a Lorentzian of 0.4 eV. Energies are counted from where the reference's curve first reaches half its greatest height. Two crystals' maxima need not be the same features. So the reference's whole curve is moved, in steps of 0.01 eV up to 4 either way, and scaled, until it fits the other best by least squares, leaving out the last 4 eV. The misfit is the root mean square of what is left, as a share of the curve's own, and the shift is given only where that is under 15%. Transitions are kept up to 20 eV above the lowest empty level, or until bands run out, so an edge with weak low states ends soon after its main peak. A charged cell's images would raise a tightly bound final state by their energy and lower a free one by as much, so they aren't corrected for. The error bar is the largest of the difference between two crystals' image energies, the fit's own uncertainty, taken as half the range of shifts whose misfit is within a tenth of the best, and the spectra's step of 0.05 eV. Fr's edge in Fr3Pd5 wasn't calculated. In S27 these sites' edges stand in for their element's other sites: Pd6 and Pd7 (of 10 sites).

### Pd

The curves' zero, the half height of Fr2Pd3's, lies at 50.05 eV on the scale with the file's constant. The cross-sections are in Mb per atom.

| Energy (eV) | Fr3Pd5 (S53) | Fr2Pd3 | Pd |
| --- | --- | --- | --- |
| -5.40 | 0.0000374 | 0.0000406 | 0.0000285 |
| -5.15 | 0.000046 | 0.0000491 | 0.0000345 |
| -4.90 | 0.000057 | 0.0000598 | 0.0000419 |
| -4.65 | 0.0000698 | 0.0000731 | 0.0000507 |
| -4.40 | 0.0000843 | 0.0000885 | 0.0000615 |
| -4.15 | 0.000101 | 0.000106 | 0.0000748 |
| -3.90 | 0.000122 | 0.000128 | 0.0000922 |
| -3.65 | 0.000149 | 0.000157 | 0.000115 |
| -3.40 | 0.000188 | 0.000196 | 0.000151 |
| -3.15 | 0.000249 | 0.000257 | 0.000213 |
| -2.90 | 0.000362 | 0.000368 | 0.000334 |
| -2.65 | 0.000593 | 0.000596 | 0.000557 |
| -2.40 | 0.00101 | 0.00105 | 0.000898 |
| -2.15 | 0.00159 | 0.00173 | 0.00132 |
| -1.90 | 0.00216 | 0.0024 | 0.00174 |
| -1.65 | 0.00268 | 0.00282 | 0.00213 |
| -1.40 | 0.00324 | 0.00315 | 0.00248 |
| -1.15 | 0.00382 | 0.00369 | 0.00281 |
| -0.90 | 0.00431 | 0.00445 | 0.00312 |
| -0.65 | 0.00476 | 0.00529 | 0.00342 |
| -0.40 | 0.00528 | 0.00614 | 0.00368 |
| -0.15 | 0.00589 | 0.00685 | 0.00392 |
| +0.10 | 0.00647 | 0.00725 | 0.00419 |
| +0.35 | 0.00705 | 0.00738 | 0.00448 |
| +0.60 | 0.00768 | 0.00757 | 0.00477 |
| +0.85 | 0.00824 | 0.00801 | 0.00505 |
| +1.10 | 0.0084 | 0.00838 | 0.0053 |
| +1.35 | 0.00801 | 0.00827 | 0.00548 |
| +1.60 | 0.00728 | 0.00769 | 0.00557 |
| +1.85 | 0.00652 | 0.00696 | 0.00554 |
| +2.10 | 0.00593 | 0.00633 | 0.00547 |
| +2.35 | 0.00554 | 0.00592 | 0.00546 |
| +2.60 | 0.00531 | 0.00566 | 0.00545 |
| +2.85 | 0.00523 | 0.00537 | 0.00532 |
| +3.10 | 0.00536 | 0.00494 | 0.00514 |
| +3.35 | 0.00558 | 0.00452 | 0.00497 |
| +3.60 | 0.00564 | 0.00422 | 0.00481 |
| +3.85 | 0.00552 | 0.0041 | 0.00464 |
| +4.10 | 0.00541 | 0.00423 | 0.00447 |
| +4.35 | 0.00542 | 0.00448 | 0.00426 |
| +4.60 | 0.00551 | 0.00464 | 0.004 |
| +4.85 | 0.00563 | 0.0047 | 0.00381 |
| +5.10 | 0.00572 | 0.00488 | 0.00383 |
| +5.35 | 0.00579 | 0.00531 | 0.00411 |
| +5.60 | 0.00589 | 0.00577 | 0.00453 |
| +5.85 | 0.00605 | 0.0061 | 0.0049 |
| +6.10 | 0.00624 | 0.00633 | 0.00514 |
| +6.35 | 0.00642 | 0.00653 | 0.00529 |
| +6.60 | 0.00656 | 0.00668 | 0.00546 |
| +6.85 | 0.00665 | 0.00681 | 0.00563 |
| +7.10 | 0.00672 | 0.00693 | 0.0057 |
| +7.35 | 0.00678 | 0.007 | 0.00571 |
| +7.60 | 0.00686 | 0.00701 | 0.00575 |
| +7.85 | 0.00696 | 0.0069 | 0.00584 |
| +8.10 | 0.00705 | 0.00665 | 0.00592 |
| +8.35 | 0.00706 | 0.00638 | 0.00607 |
| +8.60 | 0.00695 | 0.00621 | 0.00641 |
| +8.85 | 0.00679 | 0.00624 | 0.00695 |
| +9.10 | 0.00678 | 0.00644 | 0.00752 |
| +9.35 | 0.00704 | 0.00672 | 0.00804 |
| +9.60 | 0.00747 | 0.00697 | 0.00859 |
| +9.85 | 0.00782 | 0.00723 | 0.00925 |
| +10.10 | 0.00794 | 0.00768 | 0.0099 |
| +10.35 | 0.00789 | 0.00837 | 0.0104 |
| +10.60 | 0.00791 | 0.00901 | 0.0109 |
| +10.85 | 0.00817 | 0.00938 | 0.0114 |
| +11.10 | 0.00869 | 0.00977 | 0.0121 |
| +11.35 | 0.00931 | 0.0105 | 0.0129 |
| +11.60 | 0.00992 | 0.0116 | 0.0134 |
| +11.85 | 0.0105 | 0.0125 | 0.0136 |
| +12.10 | 0.011 | 0.0133 | 0.0135 |
| +12.35 | 0.0114 | 0.0137 | 0.0134 |
| +12.60 | 0.0116 | 0.0139 | 0.0134 |
| +12.85 | 0.0114 | 0.0141 | 0.0133 |
| +13.10 | 0.011 | 0.014 | 0.0132 |
| +13.35 | 0.0106 | 0.0133 | 0.0128 |
| +13.60 | 0.0103 | 0.0121 | 0.0124 |
| +13.85 | 0.0101 | 0.0111 | 0.012 |
| +14.10 | 0.0101 | 0.0103 | 0.0119 |
| +14.35 | 0.0101 | 0.00968 | 0.0117 |
| +14.60 | 0.0103 | 0.00934 | 0.0114 |
| +14.85 | 0.0106 | 0.00951 | 0.0109 |
| +15.10 | 0.011 | 0.0101 | 0.0103 |
| +15.35 | 0.0114 | 0.0106 | 0.00978 |
| +15.60 | 0.0116 | 0.0108 | 0.0093 |
| +15.85 | 0.0116 | 0.0108 | 0.00884 |
| +16.10 | 0.0113 | 0.011 | 0.00833 |
| +16.35 | 0.011 | 0.0112 | 0.00772 |
| +16.60 | 0.0107 | 0.0112 |  |

| Element | Phase | Fitted shift (eV) | The fit's uncertainty (eV) | Difference of image energies (eV) |
| --- | --- | --- | --- | --- |
| Pd | Fr3Pd5 (S53) | +0.18 | 0.29 | none |

| Element | Phase | Reference | Up to five most prominent maxima, in eV (height in Mb) | Misfit to the reference (%) | Shift that aligns them (eV) |
| --- | --- | --- | --- | --- | --- |
| Pd | Fr3Pd5 (S53) | Fr2Pd3 | +1.0 (0.00841), +12.6 (0.0116), +15.6 (0.0117) | 11.0 | +0.18 ± 0.29 |
| Pd | Fr2Pd3 | Fr2Pd3 | +1.2 (0.0084), +7.5 (0.00701), +12.9 (0.0141), +16.4 (0.0113) | the reference |  |
| Pd | Pd | Fr2Pd3 | +1.6 (0.00557), +11.8 (0.0136) | 20.4 | shapes differ |

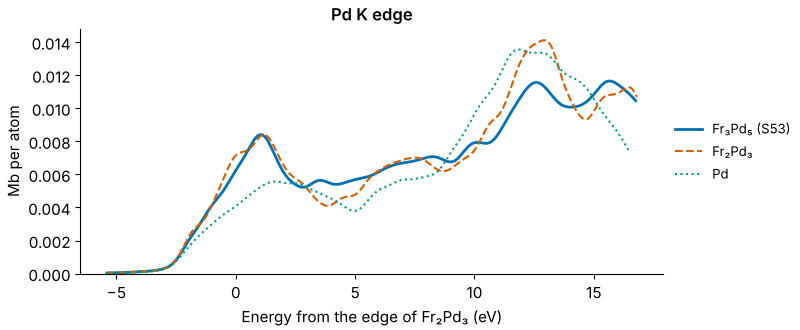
The K edges of a powder of Fr3Pd5 (S53) and of its competing phases, with a whole core hole, in r²SCAN. Lines are broadened by a Gaussian of 0.7 eV and a Lorentzian of 0.4 eV. The hole's lifetime isn't included, and would blur a heavy element's edge much more.

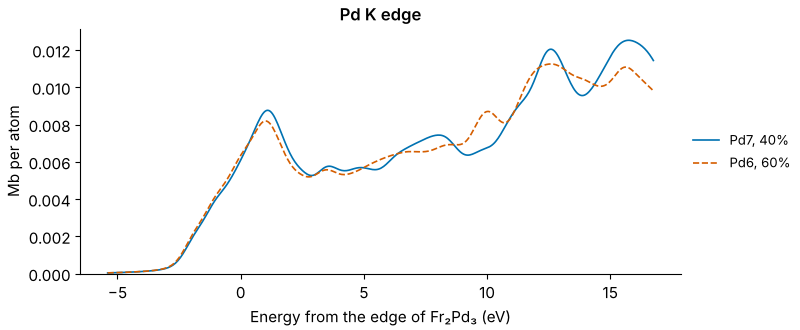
The K edges of single sites of Fr3Pd5 (S27), each with the share of the element's atoms that it stands for.

## Wall times

Each is the whole time from the start to the converged result. Like runs can differ several times over from one machine to another.

```
VASP, r²SCAN, ground state, a hole in Pd6's 1s and its K edge, Fr3Pd5 (S27), 32 atoms, 450 eV, 4×4×3 k-points, then 840 bands on 5×4×4: 28.5 min on 60 virtual CPU cores (AMD EPYC)
VASP, r²SCAN, ground state, a hole in Pd7's 1s and its K edge, Fr3Pd5 (S27), 32 atoms, 450 eV, 4×4×3 k-points, then 840 bands on 5×4×4: 28.5 min on 60 virtual CPU cores (AMD EPYC)
VASP, r²SCAN, ground state, a hole in Pd1's 1s and its K edge, Fr2Pd3, 35 atoms, 450 eV, 3×3×3 k-points, then 900 bands on 4×4×4: 27.1 min on 60 virtual CPU cores (AMD EPYC)
VASP, r²SCAN, ground state, a hole in Pd2's 1s and its K edge, Fr2Pd3, 35 atoms, 450 eV, 3×3×3 k-points, then 900 bands on 4×4×4: 61.6 min on 60 virtual CPU cores (AMD EPYC)
VASP, r²SCAN, ground state, a hole in Pd1's 1s and its K edge, Pd, 27 atoms, 450 eV, 6×5×5 k-points, then 420 bands on 7×6×6: 50.4 min on 60 virtual CPU cores (AMD EPYC)
```
